# Bound pairs of defects: K3TaNbRuO9, polymorph F1

The nominal charges in K3TaNbRuO9 are K +1, Ta +5, Nb +5, Ru +5 and O -2.

Defects of opposite charge attract, and two antisites that undo each other can sit side by side. So the cheapest neutral exchanges or pairs of vacancies were put in one cell and relaxed, the first on its chosen site and the second on the nearest site of its kind. A vacancy near its own interstitial wasn't tried. Such a pair may heal, but where it doesn't it can be much cheaper than the two apart. Such a cell is neutral, but its dipole still meets its images. That is taken away as for two point charges, of the size that the two have when apart, in the static permittivity, and half of it joins the error bar, taken at their nominal charges if those are larger.

The supercell of 120 atoms, the settings of VASP's r²SCAN+rVV10+U, the formation energy and the crystal's chemical potentials are those of the native point defects. There the perfect cell's energy was −1606.3676 eV, and the band edges gave E_v = 0.773 eV and a gap of 1.36 eV.

## The Nb-on-Ta antisite with the Ta-on-Nb antisite

The two sites are 3.98 Å apart in the perfect crystal. VASP printed this energy after each step of the relaxation, in eV, and then these last iterations.

```
   1 F= -.16061958E+04 E0= -.16061958E+04  d E =-.216853E-32  mag=    -0.0000
   1 F= -.16061418E+04 E0= -.16061418E+04  d E =-.160614E+04  mag=     0.0008
   2 F= -.16063574E+04 E0= -.16063574E+04  d E =-.160636E+04  mag=    -0.0012
   3 F= -.16063662E+04 E0= -.16063662E+04  d E =-.160637E+04  mag=    -0.0004
   4 F= -.16063731E+04 E0= -.16063731E+04  d E =-.160637E+04  mag=     0.0004
   5 F= -.16063731E+04 E0= -.16063731E+04  d E =-.160637E+04  mag=     0.0001
   6 F= -.16063742E+04 E0= -.16063742E+04  d E =-.160637E+04  mag=     0.0000
   7 F= -.16063743E+04 E0= -.16063743E+04  d E =-.160637E+04  mag=    -0.0001
   8 F= -.16063745E+04 E0= -.16063745E+04  d E =-.160637E+04  mag=     0.0002
   1 F= -.16063747E+04 E0= -.16063747E+04  d E =-.364614E-36  mag=    -0.0000

       N       E                     dE             d eps       ncg     rms          rms(c)
...
DAV:   3    -0.160639055033E+04    0.73661E-02   -0.77624E-03  2344   0.272E-01    0.561E-01
DAV:   4    -0.160637384282E+04    0.16708E-01   -0.57132E-02  2504   0.797E-01    0.231E-01
DAV:   5    -0.160637622325E+04   -0.23804E-02   -0.32638E-02  2216   0.339E-01    0.313E-01
DAV:   6    -0.160637562461E+04    0.59864E-03   -0.18323E-03  1600   0.107E-01    0.256E-01
DAV:   7    -0.160637480351E+04    0.82110E-03   -0.38148E-03  1832   0.125E-01    0.127E-01
DAV:   8    -0.160637469175E+04    0.11176E-03   -0.17908E-03  1672   0.913E-02
   1 F= -.16063747E+04 E0= -.16063747E+04  d E =-.364614E-36  mag=    -0.0000

  free  energy   TOTEN  =     -1606.37469175 eV
  energy  without entropy=    -1606.37469175  energy(sigma->0) =    -1606.37469175
```

With the other k-point the same atoms gave this.

```
   1 F= -.16067359E+04 E0= -.16067359E+04  d E =-.197779E-11  mag=    -0.0001
```

Among the native defects, the two relaxed states gave these values.

| State | E_defect − E_perfect (eV) | Far atoms' constant (V) | E_corr (eV) | E_f against the pure elements, at E_F = 0 (eV) |
|---|---|---|---|---|
| Nb-on-Ta antisite at 0 | 25.129 | 0.000 | 0.000 | 1.25 |
| Ta-on-Nb antisite at 0 | −25.131 | 0.000 | 0.000 | −1.25 |

The pair's cell lies −1606.3747 − (−1606.3676) = −0.007 eV from the perfect one, and its largest force ended at 0.034 eV/Å. The relaxation and the second sampling of k took 41 min of wall time on 16 CPU cores. Far apart the two are cheapest at charges 0 and 0, where they cost (25.129) + (0.000) + (−25.131) + (0.000) = −0.002 eV, counting each one's difference and its correction. Their binding energy is −0.002 − (−0.007) = 0.01 ± 0.01 eV, where a positive value means that they attract. The error bar covers the k-points, the corrections and the three relaxations, and leaves out strain between images and the functional. An exchange adds and removes nothing, so the pair costs −0.01 eV under any conditions.

## The Ru-on-Ta antisite with the Ta-on-Ru antisite

The two sites are 3.92 Å apart in the perfect crystal. VASP printed this energy after each step of the relaxation, in eV, and then these last iterations.

```
   1 F= -.16058752E+04 E0= -.16058752E+04  d E =-.491504E-42  mag=    -0.0000
   1 F= -.16058442E+04 E0= -.16058442E+04  d E =-.160584E+04  mag=    -0.0011
   2 F= -.16062839E+04 E0= -.16062839E+04  d E =-.160628E+04  mag=    -0.0020
   3 F= -.16062761E+04 E0= -.16062761E+04  d E =-.160628E+04  mag=     0.0012
   4 F= -.16063124E+04 E0= -.16063124E+04  d E =-.160631E+04  mag=     0.0002
   5 F= -.16063131E+04 E0= -.16063131E+04  d E =-.160631E+04  mag=    -0.0002
   6 F= -.16063145E+04 E0= -.16063145E+04  d E =-.160631E+04  mag=     0.0001
   7 F= -.16062251E+04 E0= -.16062251E+04  d E =-.160623E+04  mag=    -0.0005
   8 F= -.16063146E+04 E0= -.16063146E+04  d E =-.160631E+04  mag=    -0.0003
   9 F= -.16063151E+04 E0= -.16063151E+04  d E =-.160632E+04  mag=    -0.0006
  10 F= -.16063143E+04 E0= -.16063143E+04  d E =-.160631E+04  mag=     0.0003
  11 F= -.16063152E+04 E0= -.16063152E+04  d E =-.160632E+04  mag=     0.0002
   1 F= -.16063155E+04 E0= -.16063155E+04  d E =-.259933E-12  mag=    -0.0000

       N       E                     dE             d eps       ncg     rms          rms(c)
...
DAV:   4    -0.160631359151E+04    0.18122E-01   -0.54090E-02  2312   0.802E-01    0.228E-01
DAV:   5    -0.160631650499E+04   -0.29135E-02   -0.35777E-02  2352   0.350E-01    0.313E-01
DAV:   6    -0.160631619690E+04    0.30809E-03   -0.13985E-03  1432   0.990E-02    0.286E-01
DAV:   7    -0.160631583510E+04    0.36180E-03   -0.38282E-04   928   0.641E-02    0.242E-01
DAV:   8    -0.160631532907E+04    0.50603E-03   -0.11868E-02  1880   0.211E-01    0.145E-01
DAV:   9    -0.160631545046E+04   -0.12139E-03   -0.15927E-03  1264   0.763E-02
   1 F= -.16063155E+04 E0= -.16063155E+04  d E =-.259933E-12  mag=    -0.0000

  free  energy   TOTEN  =     -1606.31545046 eV
  energy  without entropy=    -1606.31545046  energy(sigma->0) =    -1606.31545046
```

With the other k-point the same atoms gave this.

```
   1 F= -.16066616E+04 E0= -.16066616E+04  d E =-.359439E-41  mag=    -0.0001
```

Among the native defects, the two relaxed states gave these values.

| State | E_defect − E_perfect (eV) | Far atoms' constant (V) | E_corr (eV) | E_f against the pure elements, at E_F = 0 (eV) |
|---|---|---|---|---|
| Ru-on-Ta antisite at 0 | 32.553 | 0.000 | 0.000 | 7.44 |
| Ta-on-Ru antisite at 0 | −32.218 | 0.000 | 0.000 | −7.10 |

The pair's cell lies −1606.3155 − (−1606.3676) = 0.052 eV from the perfect one, and its largest force ended at 0.038 eV/Å. The relaxation and the second sampling of k took 37 min of wall time on 16 CPU cores. Far apart the two are cheapest at charges 0 and 0, where they cost (32.553) + (0.000) + (−32.218) + (0.000) = 0.335 eV, counting each one's difference and its correction. Their binding energy is 0.335 − (0.052) = 0.28 ± 0.04 eV, where a positive value means that they attract. The error bar covers the k-points, the corrections and the three relaxations, and leaves out strain between images and the functional. An exchange adds and removes nothing, so the pair costs 0.05 eV under any conditions.

## The Nb-on-Ru antisite with the Ru-on-Nb antisite

The two sites are 3.93 Å apart in the perfect crystal. VASP printed this energy after each step of the relaxation, in eV, and then these last iterations.

```
   1 F= -.16055741E+04 E0= -.16055741E+04  d E =-.618110E-21  mag=    -0.0000
   1 F= -.16055669E+04 E0= -.16055669E+04  d E =-.160557E+04  mag=     0.0001
   2 F= -.16061365E+04 E0= -.16061365E+04  d E =-.160614E+04  mag=     0.0014
   3 F= -.16061119E+04 E0= -.16061119E+04  d E =-.160611E+04  mag=    -0.0009
   4 F= -.16061709E+04 E0= -.16061709E+04  d E =-.160617E+04  mag=    -0.0008
   5 F= -.16061714E+04 E0= -.16061714E+04  d E =-.160617E+04  mag=    -0.0009
   6 F= -.16061725E+04 E0= -.16061725E+04  d E =-.160617E+04  mag=     0.0001
   7 F= -.16061694E+04 E0= -.16061694E+04  d E =-.160617E+04  mag=     0.0010
   8 F= -.16061736E+04 E0= -.16061736E+04  d E =-.160617E+04  mag=     0.0003
   9 F= -.16061738E+04 E0= -.16061738E+04  d E =-.160617E+04  mag=     0.0002
  10 F= -.16061745E+04 E0= -.16061745E+04  d E =-.160617E+04  mag=    -0.0001
   1 F= -.16061740E+04 E0= -.16061740E+04  d E =-.872322E-29  mag=    -0.0000
   1 F= -.16061745E+04 E0= -.16061745E+04  d E =-.454927E-30  mag=    -0.0000

       N       E                     dE             d eps       ncg     rms          rms(c)
DAV:   1    -0.160618134539E+04   -0.16062E+04   -0.56651E-01  1832   0.168E+00    0.586E-01
DAV:   2    -0.160618123038E+04    0.11501E-03   -0.45341E-02  2112   0.493E-01    0.479E-01
DAV:   3    -0.160617813768E+04    0.30927E-02   -0.30690E-03  1904   0.152E-01    0.356E-01
DAV:   4    -0.160617417218E+04    0.39655E-02   -0.14812E-02  2360   0.350E-01    0.128E-01
DAV:   5    -0.160617459468E+04   -0.42249E-03   -0.56971E-03  2320   0.150E-01    0.147E-01
DAV:   6    -0.160617447995E+04    0.11473E-03   -0.24627E-04   864   0.460E-02
   1 F= -.16061745E+04 E0= -.16061745E+04  d E =-.454927E-30  mag=    -0.0000

  free  energy   TOTEN  =     -1606.17447995 eV
  energy  without entropy=    -1606.17447995  energy(sigma->0) =    -1606.17447995
```

With the other k-point the same atoms gave this.

```
   1 F= -.16065565E+04 E0= -.16065565E+04  d E =-.263729E-28  mag=    -0.0000
```

Among the native defects, the two relaxed states gave these values.

| State | E_defect − E_perfect (eV) | Far atoms' constant (V) | E_corr (eV) | E_f against the pure elements, at E_F = 0 (eV) |
|---|---|---|---|---|
| Nb-on-Ru antisite at 0 | −6.976 | 0.000 | 0.000 | −5.74 |
| Ru-on-Nb antisite at 0 | 7.635 | 0.000 | 0.000 | 6.40 |

The pair's cell lies −1606.1745 − (−1606.3676) = 0.193 eV from the perfect one, and its largest force ended at 0.033 eV/Å. The relaxation and the second sampling of k took 47 min of wall time on 16 CPU cores. Far apart the two are cheapest at charges 0 and 0, where they cost (−6.976) + (0.000) + (7.635) + (0.000) = 0.660 eV, counting each one's difference and its correction. Their binding energy is 0.660 − (0.193) = 0.47 ± 0.01 eV, where a positive value means that they attract. The error bar covers the k-points, the corrections and the three relaxations, and leaves out strain between images and the functional. An exchange adds and removes nothing, so the pair costs 0.19 eV under any conditions.

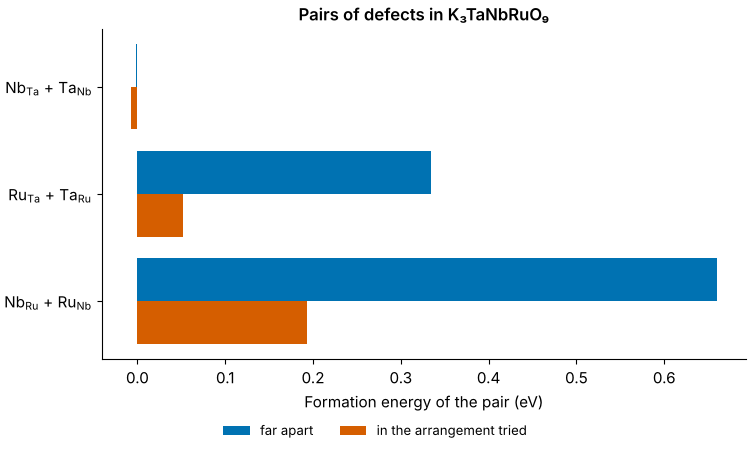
Each neutral pair's formation energy with its two defects far apart, and with the second on the nearest site of its kind to the first one's chosen site, which needn't be the closest pair in the crystal. The difference is their binding energy. A subscript is the site.

One arrangement of each pair was tried: the first defect on its chosen site, and the second on the nearest to that, which needn't be its own best. Another may bind more strongly.
